# Local structure and the atoms' vibrations: Li20Zr2Ti, polymorph F1

Li20Zr2Ti is treated as an alloy, with no charges.

The phonons here are calculated in the learned interatomic potential that was used for the structure search.

Total scattering and X-ray absorption fine structure see distances between atoms, blurred by vibration. Neighbours tend to move together, so the blur is less than their separate motions would give. For two atoms joined by the unit vector d, the mean square relative displacement is σ² = d·U₁·d + d·U₂·d − 2⟨(d·u₁)(d·u₂)⟩, where U is an atom's own mean square displacement and the last term is summed over all the phonons with their phases.

Polymorph F1's values are those of ordering F1-1 (P1, 23 atoms) alone. It stands for 100% of the weight at 300 K, which is its own and that of any other orderings that weren't calculated and are assigned to it. It is periodic, so disorder among the sites isn't included.

## Polymorph F1

The phonons are the learned potential's, from a supercell of 2921 atoms and a mesh of 22×22×2 wave vectors. Distances are those of its static structure, with no thermal expansion.

### Near contacts

Each row is a set of contacts that symmetry makes equal, in the first shell of its two elements. Two elements are listed if their shortest distance is within 1.25 times the larger of their nearest-neighbour distances. A shell ends at the widest gap in their distances that begins within 1.35 times the shortest. σ² is in Å². The last column is the share of the two atoms' separate motion at 300 K that their moving together removes.

| Pair | Length (Å) | In the primitive cell | σ² at 20 K | σ² at 100 K | σ² at 200 K | σ² at 300 K | σ² at 450 K | σ² at 600 K | Correlation |
| --- | --- | --- | --- | --- | --- | --- | --- | --- | --- |
| Li–Li | 3.033 | 8 | 0.0194 | 0.0218 | 0.0302 | 0.0409 | 0.0582 | 0.0762 | 38% |
| Li–Li | 3.042 | 8 | 0.0207 | 0.0233 | 0.0328 | 0.0447 | 0.0639 | 0.0837 | 44% |
| Li–Li | 3.051 | 4 | 0.0191 | 0.0211 | 0.0287 | 0.0386 | 0.0549 | 0.0717 | 33% |
| Li–Li | 3.051 | 4 | 0.0206 | 0.0233 | 0.0329 | 0.0448 | 0.0641 | 0.0840 | 47% |
| Li–Li | 3.051 | 4 | 0.0206 | 0.0233 | 0.0329 | 0.0449 | 0.0642 | 0.0841 | 47% |
| Li–Li | 3.051 | 4 | 0.0202 | 0.0225 | 0.0313 | 0.0424 | 0.0605 | 0.0792 | 42% |
| Li–Li | 3.051 | 4 | 0.0206 | 0.0233 | 0.0329 | 0.0449 | 0.0642 | 0.0841 | 47% |
| Li–Li | 3.051 | 4 | 0.0206 | 0.0233 | 0.0329 | 0.0449 | 0.0642 | 0.0841 | 46% |
| Li–Li | 3.051 | 4 | 0.0206 | 0.0233 | 0.0328 | 0.0447 | 0.0639 | 0.0838 | 46% |
| Li–Li | 3.051 | 4 | 0.0207 | 0.0235 | 0.0331 | 0.0452 | 0.0646 | 0.0847 | 45% |
| Li–Li | 3.051 | 4 | 0.0206 | 0.0233 | 0.0328 | 0.0447 | 0.0640 | 0.0838 | 46% |
| Li–Li | 3.051 | 4 | 0.0207 | 0.0234 | 0.0329 | 0.0449 | 0.0643 | 0.0842 | 43% |
| Li–Li | 3.056 | 8 | 0.0207 | 0.0235 | 0.0332 | 0.0453 | 0.0648 | 0.0850 | 45% |
| Li–Li | 3.058 | 8 | 0.0207 | 0.0235 | 0.0333 | 0.0454 | 0.0650 | 0.0852 | 46% |
| Li–Li | 3.059 | 4 | 0.0207 | 0.0236 | 0.0333 | 0.0455 | 0.0651 | 0.0853 | 46% |
| Li–Li | 3.059 | 8 | 0.0207 | 0.0236 | 0.0333 | 0.0455 | 0.0651 | 0.0853 | 46% |
| Li–Li | 3.060 | 8 | 0.0207 | 0.0236 | 0.0333 | 0.0455 | 0.0651 | 0.0853 | 46% |
| Li–Li | 3.060 | 8 | 0.0207 | 0.0236 | 0.0333 | 0.0455 | 0.0652 | 0.0854 | 45% |
| Li–Li | 3.064 | 8 | 0.0208 | 0.0236 | 0.0333 | 0.0455 | 0.0652 | 0.0854 | 44% |
| Li–Li | 3.069 | 2 | 0.0208 | 0.0236 | 0.0335 | 0.0457 | 0.0654 | 0.0858 | 43% |
| Li–Li | 3.070 | 6 | 0.0208 | 0.0237 | 0.0335 | 0.0457 | 0.0655 | 0.0858 | 43% |
| Li–Zr | 3.257 | 8 | 0.0109 | 0.0123 | 0.0172 | 0.0234 | 0.0335 | 0.0438 | 40% |
| Ti–Ti | 3.051 | 2 | 0.0040 | 0.0051 | 0.0079 | 0.0112 | 0.0164 | 0.0216 | 43% |
| Zr–Ti | 2.988 | 8 | 0.0030 | 0.0037 | 0.0058 | 0.0082 | 0.0119 | 0.0157 | 67% |
| Zr–Zr | 3.051 | 4 | 0.0024 | 0.0031 | 0.0051 | 0.0073 | 0.0107 | 0.0142 | 57% |

Where a shell is narrow, a measurement sees its thermal σ² and the static variance of its lengths added together. By kind, and split at any gap of over 0.2 Å, these are:

| Pair | Contacts in the primitive cell | Mean length (Å) | Static variance (Å²) | Thermal σ² at 20 K (Å²) | At 300 K | Range of lengths (Å) | Range of σ² at 300 K |
| --- | --- | --- | --- | --- | --- | --- | --- |
| Li–Li | 116 | 3.054 | 0.0001 | 0.0205 | 0.0446 | 3.033 to 3.070 | 0.0386 to 0.0457 |
| Li–Zr | 8 | 3.257 | 0.0000 | 0.0109 | 0.0234 | 3.257 to 3.257 | 0.0234 to 0.0234 |
| Ti–Ti | 2 | 3.051 | 0.0000 | 0.0040 | 0.0112 | 3.051 to 3.051 | 0.0112 to 0.0112 |
| Zr–Ti | 8 | 2.988 | 0.0000 | 0.0030 | 0.0082 | 2.988 to 2.988 | 0.0082 to 0.0082 |
| Zr–Zr | 4 | 3.051 | 0.0000 | 0.0024 | 0.0073 | 3.051 to 3.051 | 0.0073 to 0.0073 |

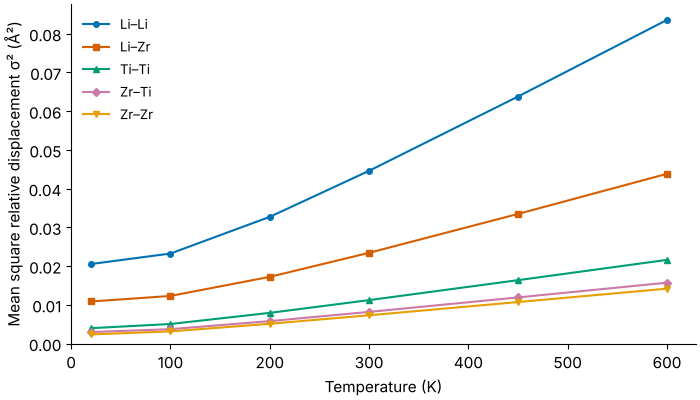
The mean σ² of each kind of near contact in F1. A stiff bond has a small value that rises slowly.

### Pair distribution

Every pair within 13.5 Å adds a Gaussian of variance σ² at its distance. With ρᵢⱼ(r) the pairs of two elements per Å and per atom, each counted from both of its atoms, ρ the atoms per Å³ and w an element's weight, G(r) = Σ wᵢ·wⱼ·ρᵢⱼ(r)/(⟨w⟩²·r) − 4πr·ρ. Here ρ = 1/20.288. For X-rays w is taken as the atomic number, and for neutrons it is the natural element's scattering length in pymatgen's table. That length is negative for Li and Ti, whose pairs with the other elements give negative peaks. At 300 K, in 1/Å²:

| r (Å) | X-rays | neutrons |
| --- | --- | --- |
| 1.20 | −0.74 | −0.74 |
| 1.30 | −0.81 | −0.81 |
| 1.40 | −0.87 | −0.87 |
| 1.50 | −0.93 | −0.93 |
| 1.60 | −0.99 | −0.99 |
| 1.70 | −1.05 | −1.05 |
| 1.80 | −1.11 | −1.11 |
| 1.90 | −1.18 | −1.18 |
| 2.00 | −1.24 | −1.24 |
| 2.10 | −1.30 | −1.30 |
| 2.20 | −1.36 | −1.36 |
| 2.30 | −1.42 | −1.39 |
| 2.40 | −1.47 | −1.32 |
| 2.50 | −1.50 | −0.91 |
| 2.60 | −1.48 | 0.28 |
| 2.70 | −1.21 | 2.70 |
| 2.80 | 1.54 | 4.92 |
| 2.90 | 15.60 | 4.23 |
| 3.00 | 34.14 | 13.13 |
| 3.10 | 24.24 | 20.12 |
| 3.20 | 5.51 | 8.63 |
| 3.30 | 0.15 | 0.72 |
| 3.40 | −0.99 | −1.64 |
| 3.50 | −1.70 | −2.02 |
| 3.60 | −2.09 | −1.99 |
| 3.70 | −2.24 | −1.87 |
| 3.80 | −2.24 | −1.50 |
| 3.90 | −1.93 | −0.53 |
| 4.00 | −0.81 | 1.57 |
| 4.10 | 1.73 | 5.28 |
| 4.20 | 6.16 | 10.87 |
| 4.30 | 9.19 | 14.43 |
| 4.40 | 5.75 | 10.24 |
| 4.50 | 0.37 | 3.50 |
| 4.60 | −1.98 | 0.14 |
| 4.70 | −2.51 | −0.70 |
| 4.80 | −2.56 | −0.04 |
| 4.90 | −1.73 | 2.52 |
| 5.00 | 2.71 | 7.43 |
| 5.10 | 12.96 | 8.93 |
| 5.20 | 21.42 | 0.13 |
| 5.30 | 17.33 | −5.61 |
| 5.40 | 6.73 | −1.99 |
| 5.50 | 0.71 | 0.25 |
| 5.60 | −1.34 | −0.15 |
| 5.70 | −2.10 | −0.11 |
| 5.80 | −0.86 | 2.47 |
| 5.90 | 3.93 | 9.16 |
| 6.00 | 9.08 | 15.84 |
| 6.10 | 8.73 | 15.54 |
| 6.20 | 3.27 | 8.85 |
| 6.30 | −1.18 | 3.24 |
| 6.40 | −2.62 | 1.58 |
| 6.50 | −2.36 | 2.11 |
| 6.60 | 0.99 | 3.94 |
| 6.70 | 9.59 | 7.66 |
| 6.80 | 16.61 | 11.01 |
| 6.90 | 12.34 | 8.61 |
| 7.00 | 3.25 | 3.14 |
| 7.10 | −1.38 | 0.51 |
| 7.20 | −1.43 | 1.46 |
| 7.30 | 1.04 | 4.70 |
| 7.40 | 1.72 | 5.73 |
| 7.50 | −0.88 | 3.15 |
| 7.60 | −2.84 | 1.83 |
| 7.70 | −2.65 | 3.47 |
| 7.80 | 1.16 | 7.54 |
| 7.90 | 10.69 | 11.21 |
| 8.00 | 18.54 | 7.93 |

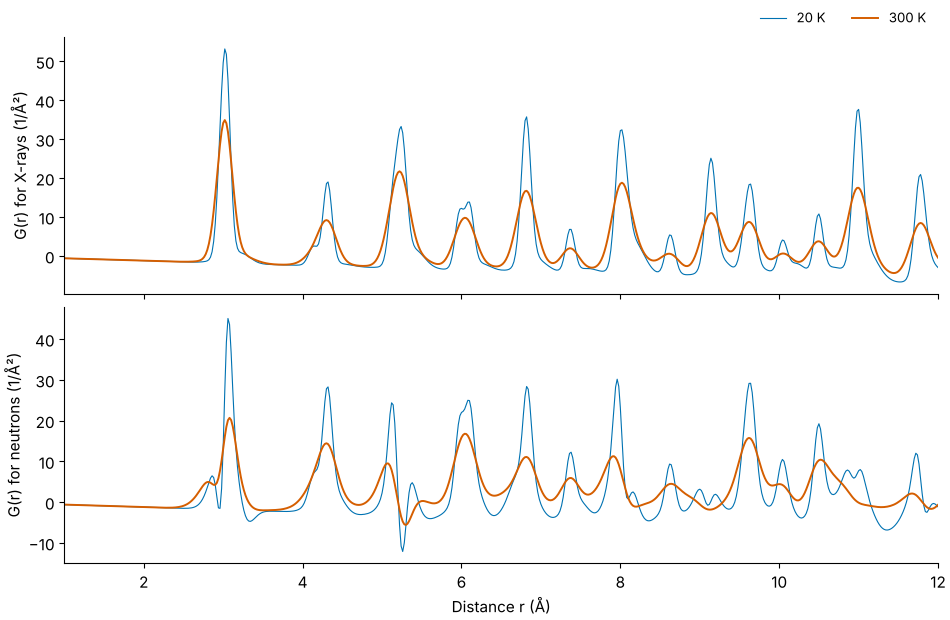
The reduced pair distribution function of F1 at 20 and 300 K, weighted for X-rays and for neutrons. The peaks' widths come from harmonic vibration alone, with no instrument's blur.

### Kinetic energies and isotopes

An atom's kinetic energy K is half of its share of every mode's energy, and its mean force constant is its mass times its mean square angular frequency. K exceeds the classical 3kT/2 by an amount that, when hot, goes as the force constant over the mass, so among one element's sites the stiffest draws the heavy isotopes most. Modes too soft to count elsewhere are given their classical energy here. For a nominal isotope one unit heavier than the element's mean mass m, whether or not it has one, ln β = (K/kT − 3/2)/(m + 1), to first order in the mass. For the first site below at 300 K that is (43.620/25.852 − 1.5)/(6.94 + 1) = 23.59×10⁻³. Between two phases at equilibrium the difference of their 1000 ln β is the vibrational part of the fractionation, per thousand. In the heaviest elements the nucleus's size matters more.

| Element | Atoms | Nearest neighbour (Å) | K at 20 K (meV) | K at 300 K | K at 600 K | Force constant (N/m) | 1000 ln β at 300 K | At 600 K |
| --- | --- | --- | --- | --- | --- | --- | --- | --- |
| Li | 2 | 3.033 | 23.467 | 43.620 | 80.030 | 27 | 23.59 | 6.03 |
| Li | 2 | 3.051 | 20.482 | 42.650 | 79.530 | 22 | 18.86 | 4.81 |
| Li | 2 | 3.051 | 20.472 | 42.647 | 79.528 | 22 | 18.85 | 4.80 |
| Li | 2 | 3.033 | 20.363 | 42.612 | 79.511 | 22 | 18.68 | 4.76 |
| Li | 2 | 3.051 | 20.474 | 42.648 | 79.529 | 22 | 18.85 | 4.81 |
| Li | 2 | 3.051 | 20.482 | 42.650 | 79.530 | 22 | 18.86 | 4.81 |
| Li | 2 | 3.051 | 20.466 | 42.645 | 79.528 | 22 | 18.84 | 4.80 |
| Li | 2 | 3.051 | 20.427 | 42.627 | 79.518 | 22 | 18.75 | 4.78 |
| Li | 2 | 3.051 | 20.491 | 42.655 | 79.533 | 22 | 18.89 | 4.82 |
| Li | 2 | 3.042 | 20.464 | 42.645 | 79.528 | 22 | 18.84 | 4.80 |
| Ti | 1 | 2.988 | 17.300 | 41.516 | 78.942 | 106 | 2.17 | 0.55 |
| Zr | 2 | 2.988 | 12.706 | 40.327 | 78.337 | 113 | 0.65 | 0.16 |

## Limits

As a test, six supercells were drawn from the harmonic phonons' own distribution of displacements, with zero-point motion. This is the rms force that the harmonic constants miss in them, as a share of the whole, at the first of 100, 300 and 600 K where it passes 40%. The test's supercell is smaller than the phonons', and has harmonic constants of its own. A large share need not shift an element's mean frequency much.

| T (K) | All atoms of F1 | Li | Ti | Zr |
| --- | --- | --- | --- | --- |
| 600 | 38% | 44% | 27% | 27% |

The motion is harmonic, so the peaks are symmetric. These values have no error bar of their own. For Li in F1 44% of the rms force isn't harmonic at 600 K, so that element's motion is rough from there.
